# Permittivity and Born charges: KLuBr4, polymorph S2

The nominal charges in KLuBr4 are K +1, Lu +3 and Br -1.

## The electrons' response

A steady field polarises the electrons while the nuclei stay where they are. Density-functional perturbation theory gives that response, local fields included, here in r²SCAN in our DFT code, starting from a mesh of 3×3×1 k-points. The cell is the one that was relaxed for the vibrations, in r²SCAN+rVV10, and the axes are its Cartesian ones. The gap in this run is 4.75 eV.

It printed the following, with the sites numbered from 0 in the order K1, K2, K3, K4, Br1, Br2, Br3, Br4, Br5, Br6, Br7, Br8, Br9, Br10, Br11, Br12, Br13, Br14, Br15, Br16, Lu1, Lu2, Lu3, Lu4.

```
  ε∞ (high-frequency dielectric tensor):
        2.959555    -0.000000     0.029446
       -0.000000     3.104351     0.000000
        0.029446     0.000000     3.064981
  Born effective charges Z* (e; rows j = field, columns β = displacement):
    site 0:
         1.29173    0.01877    0.06074
         0.01649    1.18632    0.04279
        -0.00352    0.09080    1.30379
    site 1:
         1.29173   -0.01877    0.06074
        -0.01649    1.18632   -0.04279
        -0.00352   -0.09080    1.30379
    site 2:
         1.29173    0.01877    0.06074
         0.01649    1.18632    0.04279
        -0.00352    0.09080    1.30379
    site 3:
         1.29173   -0.01877    0.06074
        -0.01649    1.18632   -0.04279
        -0.00352   -0.09080    1.30379
    site 4:
        -1.14466   -0.02988   -0.23355
        -0.00446   -1.35905    0.44075
        -0.23073    0.36527   -0.89714
    site 5:
        -0.78636    0.37459    0.20978
         0.43945   -1.50056    0.37878
         0.18752    0.26256   -1.05850
    site 6:
        -1.14466   -0.02988   -0.23355
        -0.00446   -1.35905    0.44075
        -0.23073    0.36527   -0.89714
    site 7:
        -0.78636    0.37459    0.20978
         0.43945   -1.50056    0.37878
         0.18752    0.26256   -1.05850
    site 8:
        -0.78636   -0.37459    0.20978
        -0.43945   -1.50056   -0.37878
         0.18752   -0.26256   -1.05850
    site 9:
        -1.14466    0.02988   -0.23355
         0.00446   -1.35905   -0.44075
        -0.23073   -0.36527   -0.89714
    site 10:
        -0.78636   -0.37459    0.20978
        -0.43945   -1.50056   -0.37878
         0.18752   -0.26256   -1.05850
    site 11:
        -1.14466    0.02988   -0.23355
         0.00446   -1.35905   -0.44075
        -0.23073   -0.36527   -0.89714
    site 12:
        -1.30376    0.30964   -0.46836
         0.29234   -0.97213    0.19946
        -0.41289    0.19978   -1.03179
    site 13:
        -0.89390   -0.22936    0.24084
        -0.28169   -0.89708    0.31016
         0.27414    0.34329   -1.57093
    site 14:
        -1.30376    0.30964   -0.46836
         0.29234   -0.97213    0.19946
        -0.41289    0.19978   -1.03179
    site 15:
        -0.89390   -0.22936    0.24084
        -0.28169   -0.89708    0.31016
         0.27414    0.34329   -1.57093
    site 16:
        -0.89390    0.22936    0.24084
         0.28169   -0.89708   -0.31016
         0.27414   -0.34329   -1.57093
    site 17:
        -1.30376   -0.30964   -0.46836
        -0.29234   -0.97213   -0.19946
        -0.41289   -0.19978   -1.03179
    site 18:
        -0.89390    0.22936    0.24084
         0.28169   -0.89708   -0.31016
         0.27414   -0.34329   -1.57093
    site 19:
        -1.30376   -0.30964   -0.46836
        -0.29234   -0.97213   -0.19946
        -0.41289   -0.19978   -1.03179
    site 20:
         2.83694   -0.10494    0.19055
        -0.11546    3.54249    0.13788
         0.18548    0.16040    3.25456
    site 21:
         2.83694    0.10494    0.19055
         0.11546    3.54249   -0.13788
         0.18548   -0.16040    3.25456
    site 22:
         2.83694   -0.10494    0.19055
        -0.11546    3.54249    0.13788
         0.18548    0.16040    3.25456
    site 23:
         2.83694    0.10494    0.19055
         0.11546    3.54249   -0.13788
         0.18548   -0.16040    3.25456
  Z* charge neutrality: 1.464e-1 e pre-enforcement
  solved inside a basis spanned on kpoints, on 6×6×2 k-points, taken by the longest dipole's decay: ε∞ is read to err by 3.2e-2, Z* by 1.5e-1 e
```

From the change between its meshes, our DFT code puts the error of ε∞ at 0.032 and that of the charges at 0.15 e.

The principal values of the electronic permittivity ε∞ are 2.952, 3.073 and 3.104, with a mean of 3.043. Their square roots, 1.718, 1.753 and 1.762, are the refractive indices well below the gap and above the vibrations.

## Born charges

A Born charge Z*(αβ) is the dipole along α that appears for each Å that the atom moves along β, which is also the force along β in a field along α. The charges have to sum to zero over the cell. Our DFT code's raw ones missed that by 0.15 e, which it took off itself. The printed tensors come to the following in e, for one atom of each site:

| Site | Atoms | Mean | Principal values of the symmetric part |
| --- | --- | --- | --- |
| K1 | 4 | 1.261 | 1.16 1.27 1.35 |
| Br1 | 4 | -1.134 | -1.62 -1.20 -0.58 |
| Br2 | 4 | -1.115 | -1.76 -1.15 -0.44 |
| Br9 | 4 | -1.103 | -1.79 -0.82 -0.70 |
| Br10 | 4 | -1.121 | -1.83 -0.90 -0.64 |
| Lu1 | 4 | 3.211 | 2.73 3.29 3.61 |

The mean Born charges are +1.26 on K (nominally +1), -1.12 on Br (nominally -1) and +3.21 on Lu (nominally +3). A Born charge differs from the ion's own charge because electrons shift along the bonds as their lengths change. The nominal charges are only those assumed for the formula, and needn't be the ions' own.

## The lattice's part

In a slow field the ions move too, along the modes that were calculated for the vibrations at Γ. A mode with the mass-weighted eigenvector e has the dipole p(α) = Σ Z*(αβ) e(β)/√m, summed over the atoms, and adds 4π(e²/4πε₀) p(α) p(β)/(V ω²) to the permittivity, where e²/4πε₀ = 14.400 eV Å.

For the mode that adds most, at 48 cm⁻¹ (Bu), |p|² is 0.03415 e²/amu, ω² is 0.00849 eV/Å²/amu and V is 804.01 Å³. So it adds 4π × 14.400 × 0.03415/(804.01 × 0.00849) = 0.906 to the trace, or 0.302 to the mean. All the real modes that carry a dipole follow.

| cm⁻¹ | Symmetry | Dipole p (e/√amu) | Δε xx | yy | zz | yz | xz | xy | Mean |
| --- | --- | --- | --- | --- | --- | --- | --- | --- | --- |
| 19.8 | Bu | -0.0179 0.0000 0.0281 | 0.050 | 0.000 | 0.123 | 0.000 | -0.078 | 0.000 | 0.058 |
| 20.7 | Au | 0.0000 0.0203 0.0000 | 0.000 | 0.059 | 0.000 | 0.000 | 0.000 | 0.000 | 0.020 |
| 34.3 | Au | 0.0000 -0.1163 0.0000 | 0.000 | 0.703 | 0.000 | 0.000 | 0.000 | 0.000 | 0.234 |
| 37.9 | Au | 0.0000 0.0191 0.0000 | 0.000 | 0.016 | 0.000 | 0.000 | 0.000 | 0.000 | 0.005 |
| 42.2 | Bu | 0.0421 0.0000 0.0287 | 0.061 | 0.000 | 0.028 | 0.000 | 0.042 | 0.000 | 0.030 |
| 48.0 | Bu | -0.1746 0.0000 0.0605 | 0.809 | 0.000 | 0.097 | 0.000 | -0.280 | 0.000 | 0.302 |
| 49.3 | Au | 0.0000 0.0577 0.0000 | 0.000 | 0.084 | 0.000 | 0.000 | 0.000 | 0.000 | 0.028 |
| 58.1 | Au | 0.0000 -0.1550 0.0000 | 0.000 | 0.436 | 0.000 | 0.000 | 0.000 | 0.000 | 0.145 |
| 61.9 | Bu | -0.0713 0.0000 -0.0388 | 0.081 | 0.000 | 0.024 | 0.000 | 0.044 | 0.000 | 0.035 |
| 68.2 | Bu | -0.0163 0.0000 -0.0695 | 0.003 | 0.000 | 0.064 | 0.000 | 0.015 | 0.000 | 0.022 |
| 68.4 | Au | 0.0000 -0.1835 0.0000 | 0.000 | 0.441 | 0.000 | 0.000 | 0.000 | 0.000 | 0.147 |
| 75.8 | Au | 0.0000 0.2687 0.0000 | 0.000 | 0.769 | 0.000 | 0.000 | 0.000 | 0.000 | 0.256 |
| 79.3 | Bu | 0.0157 0.0000 0.0212 | 0.002 | 0.000 | 0.004 | 0.000 | 0.003 | 0.000 | 0.002 |
| 85.3 | Bu | -0.0579 0.0000 0.2386 | 0.028 | 0.000 | 0.479 | 0.000 | -0.116 | 0.000 | 0.169 |
| 85.5 | Au | 0.0000 0.0453 0.0000 | 0.000 | 0.017 | 0.000 | 0.000 | 0.000 | 0.000 | 0.006 |
| 87.4 | Au | 0.0000 0.2058 0.0000 | 0.000 | 0.339 | 0.000 | 0.000 | 0.000 | 0.000 | 0.113 |
| 90.9 | Bu | -0.1770 0.0000 0.1240 | 0.232 | 0.000 | 0.114 | 0.000 | -0.163 | 0.000 | 0.115 |
| 95.0 | Bu | 0.2014 0.0000 -0.2577 | 0.275 | 0.000 | 0.450 | 0.000 | -0.352 | 0.000 | 0.242 |
| 107.2 | Au | 0.0000 -0.2613 0.0000 | 0.000 | 0.364 | 0.000 | 0.000 | 0.000 | 0.000 | 0.121 |
| 111.5 | Au | 0.0000 0.2150 0.0000 | 0.000 | 0.228 | 0.000 | 0.000 | 0.000 | 0.000 | 0.076 |
| 121.8 | Bu | 0.2863 0.0000 0.3378 | 0.338 | 0.000 | 0.470 | 0.000 | 0.399 | 0.000 | 0.269 |
| 129.2 | Au | 0.0000 0.2443 0.0000 | 0.000 | 0.219 | 0.000 | 0.000 | 0.000 | 0.000 | 0.073 |
| 130.1 | Bu | 0.2218 0.0000 0.2011 | 0.178 | 0.000 | 0.146 | 0.000 | 0.161 | 0.000 | 0.108 |
| 134.2 | Bu | -0.0854 0.0000 -0.1708 | 0.025 | 0.000 | 0.099 | 0.000 | 0.050 | 0.000 | 0.041 |
| 136.2 | Au | 0.0000 -0.1186 0.0000 | 0.000 | 0.046 | 0.000 | 0.000 | 0.000 | 0.000 | 0.015 |
| 162.6 | Au | 0.0000 -0.6028 0.0000 | 0.000 | 0.841 | 0.000 | 0.000 | 0.000 | 0.000 | 0.280 |
| 164.2 | Bu | -0.0159 0.0000 -0.3064 | 0.001 | 0.000 | 0.213 | 0.000 | 0.011 | 0.000 | 0.071 |
| 166.2 | Bu | -0.1242 0.0000 -0.1765 | 0.034 | 0.000 | 0.069 | 0.000 | 0.049 | 0.000 | 0.034 |
| 169.2 | Au | 0.0000 0.1102 0.0000 | 0.000 | 0.026 | 0.000 | 0.000 | 0.000 | 0.000 | 0.009 |
| 177.6 | Bu | -0.4695 0.0000 -0.2709 | 0.428 | 0.000 | 0.142 | 0.000 | 0.247 | 0.000 | 0.190 |
| 181.5 | Au | 0.0000 -0.0815 0.0000 | 0.000 | 0.012 | 0.000 | 0.000 | 0.000 | 0.000 | 0.004 |
| 184.7 | Bu | -0.3509 0.0000 0.4396 | 0.221 | 0.000 | 0.347 | 0.000 | -0.277 | 0.000 | 0.189 |
| 205.6 | Au | 0.0000 -0.0625 0.0000 | 0.000 | 0.006 | 0.000 | 0.000 | 0.000 | 0.000 | 0.002 |

With ε∞, the static permittivity is:

```
 5.725   0.000  -0.217
 0.000   7.711   0.000
-0.217   0.000   5.936
```

Its principal values are 5.59, 6.07 and 7.71, with a mean of 6.46, of which the lattice gives 53%. It is the value at fixed cell shape, harmonic and at 0 K.

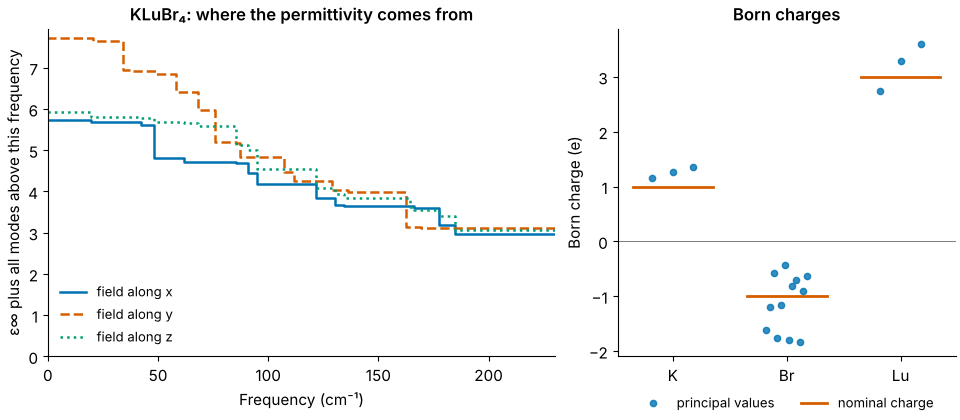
Left: the diagonal entries of the permittivity of polymorph S2 of KLuBr4, as ε∞ plus what each real polar mode adds, summed from the highest mode down, so that they reach the static values at zero frequency. Right: the three principal values of the Born charge of each site, by element.

## Longitudinal modes

A long longitudinal wave of polarisation carries its own field, which stiffens it. For a wave along the unit vector q, the dynamical matrix gains 4π(e²/4πε₀) (q·p)(q·p)′/(V q·ε∞·q) between any two polar modes. The table has the polar modes' frequencies in cm⁻¹, in order, without that field and for waves along each axis. A row needn't be one mode throughout, since the field mixes them.

| No field | q along x | q along y | q along z |
| --- | --- | --- | --- |
| 19.8 | 19.9 | 19.8 | 20.0 |
| 20.7 | 20.7 | 20.7 | 20.7 |
| 34.3 | 34.3 | 35.8 | 34.3 |
| 37.9 | 37.9 | 38.0 | 37.9 |
| 42.2 | 42.4 | 42.2 | 42.3 |
| 48.0 | 49.3 | 48.0 | 48.4 |
| 49.3 | 51.6 | 49.5 | 49.3 |
| 58.1 | 58.1 | 59.4 | 58.1 |
| 61.9 | 62.5 | 61.9 | 62.0 |
| 68.2 | 68.2 | 68.2 | 68.4 |
| 68.4 | 68.4 | 69.8 | 68.5 |
| 75.8 | 75.8 | 79.3 | 75.8 |
| 79.3 | 79.3 | 80.2 | 79.3 |
| 85.3 | 85.4 | 85.3 | 85.5 |
| 85.5 | 85.5 | 85.6 | 87.4 |
| 87.4 | 87.4 | 90.9 | 87.4 |
| 90.9 | 92.1 | 91.0 | 91.5 |
| 95.0 | 98.6 | 95.0 | 99.9 |
| 107.2 | 107.2 | 109.2 | 107.2 |
| 111.5 | 111.5 | 116.2 | 111.5 |
| 121.8 | 125.2 | 121.8 | 126.0 |
| 129.2 | 129.2 | 130.1 | 129.2 |
| 130.1 | 133.2 | 132.4 | 132.2 |
| 134.2 | 136.2 | 134.2 | 136.2 |
| 136.2 | 136.3 | 137.4 | 138.3 |
| 162.6 | 162.6 | 164.2 | 162.6 |
| 164.2 | 164.2 | 166.2 | 165.5 |
| 166.2 | 166.6 | 169.0 | 169.1 |
| 169.2 | 169.2 | 177.6 | 169.2 |
| 177.6 | 181.5 | 180.8 | 179.5 |
| 181.5 | 181.8 | 184.7 | 181.5 |
| 184.7 | 203.8 | 192.5 | 205.6 |
| 205.6 | 205.6 | 206.3 | 205.6 |

The Lyddane–Sachs–Teller relation checks the bookkeeping: the product of the squared frequencies with the field, over that without it, has to equal ε(0)/ε∞ along q. Along x the product is 1.934, and 5.725/2.960 = 1.934. Along y the product is 2.484, and 7.711/3.104 = 2.484. Along z the product is 1.937, and 5.936/3.065 = 1.937.

Over all directions the highest polar vibration reaches 206 cm⁻¹, against 206 without the field.

## Error bars

The response was calculated again on the same structure in HSE06, from a mesh of 2×2×1, to see how much rests on the functional. That run printed:

```
  ε∞ (high-frequency dielectric tensor):
        2.888259    -0.000000     0.021148
       -0.000000     3.014634     0.000000
        0.021148     0.000000     2.997738
  Born effective charges Z* (e; rows j = field, columns β = displacement):
    site 0:
         1.30574    0.01977    0.06044
         0.01609    1.20235    0.04611
        -0.00236    0.09114    1.31749
    site 1:
         1.30574   -0.01977    0.06044
        -0.01609    1.20235   -0.04611
        -0.00236   -0.09114    1.31749
    site 2:
         1.30574    0.01977    0.06044
         0.01609    1.20235    0.04611
        -0.00236    0.09114    1.31749
    site 3:
         1.30574   -0.01977    0.06044
        -0.01609    1.20235   -0.04611
        -0.00236   -0.09114    1.31749
    site 4:
        -1.14806   -0.02763   -0.23574
        -0.00516   -1.34515    0.43278
        -0.23355    0.36172   -0.90044
    site 5:
        -0.78974    0.37222    0.21295
         0.43652   -1.48912    0.36715
         0.19256    0.25720   -1.05899
    site 6:
        -1.14806   -0.02763   -0.23574
        -0.00516   -1.34515    0.43278
        -0.23355    0.36172   -0.90044
    site 7:
        -0.78974    0.37222    0.21295
         0.43652   -1.48912    0.36715
         0.19256    0.25720   -1.05899
    site 8:
        -0.78974   -0.37222    0.21295
        -0.43652   -1.48912   -0.36715
         0.19256   -0.25720   -1.05899
    site 9:
        -1.14806    0.02763   -0.23574
         0.00516   -1.34515   -0.43278
        -0.23355   -0.36172   -0.90044
    site 10:
        -0.78974   -0.37222    0.21295
        -0.43652   -1.48912   -0.36715
         0.19256   -0.25720   -1.05899
    site 11:
        -1.14806    0.02763   -0.23574
         0.00516   -1.34515   -0.43278
        -0.23355   -0.36172   -0.90044
    site 12:
        -1.30792    0.30557   -0.45538
         0.28769   -0.98391    0.19574
        -0.40376    0.19748   -1.03838
    site 13:
        -0.90642   -0.23218    0.23563
        -0.28191   -0.90262    0.30139
         0.26623    0.33255   -1.57076
    site 14:
        -1.30792    0.30557   -0.45538
         0.28769   -0.98391    0.19574
        -0.40376    0.19748   -1.03838
    site 15:
        -0.90642   -0.23218    0.23563
        -0.28191   -0.90262    0.30139
         0.26623    0.33255   -1.57076
    site 16:
        -0.90642    0.23218    0.23563
         0.28191   -0.90262   -0.30139
         0.26623   -0.33255   -1.57076
    site 17:
        -1.30792   -0.30557   -0.45538
        -0.28769   -0.98391   -0.19574
        -0.40376   -0.19748   -1.03838
    site 18:
        -0.90642    0.23218    0.23563
         0.28191   -0.90262   -0.30139
         0.26623   -0.33255   -1.57076
    site 19:
        -1.30792   -0.30557   -0.45538
        -0.28769   -0.98391   -0.19574
        -0.40376   -0.19748   -1.03838
    site 20:
         2.84640   -0.10366    0.18210
        -0.10550    3.51844    0.13008
         0.18088    0.15293    3.25108
    site 21:
         2.84640    0.10366    0.18210
         0.10550    3.51844   -0.13008
         0.18088   -0.15293    3.25108
    site 22:
         2.84640   -0.10366    0.18210
        -0.10550    3.51844    0.13008
         0.18088    0.15293    3.25108
    site 23:
         2.84640    0.10366    0.18210
         0.10550    3.51844   -0.13008
         0.18088   -0.15293    3.25108
  Z* charge neutrality: 1.267e-5 e pre-enforcement
```

Its mean ε∞ is 2.9669, and its Born charges differ from the first run's by at most 0.025 e. Our DFT code warns that this run's mesh is coarse for a field.

The mean of ε∞ is 3.04 ± 0.04. Worked out again, it changes by 0.032 with ε∞ raised by the program's estimate of its error. With the field's response in HSE06 instead it is 2.97, which the error bar leaves out.

The mean static permittivity is 6.46 ± 0.30. Worked out again, it changes by 0.009 with every frequency raised by 0.11%, as the tests moved the first frozen mode, with its noise added in quadrature; by 0.295 with the Born charges raised by the program's estimate of their error; by 0.032 with ε∞ raised by the program's estimate of its error. In quadrature those give 0.297. With the field's response in HSE06 instead it is 6.41, which the error bar leaves out.

The error bars are numerical, and rounded up. They leave out the functional's own error, which is usually the larger, and all effects of temperature.

```
Our DFT code, r²SCAN, ε∞ and the Born charges: 24 atoms (P2_1/c at rest), 3×3×1 k-points, 500 eV, 5.7 min on 16 CPU threads (Intel(R) Xeon(R) Processor @ 2.30GHz)
Our DFT code, HSE06, ε∞ and the Born charges: 24 atoms (P2_1/c at rest), 2×2×1 k-points, 500 eV, 23.4 min on 16 CPU threads (Intel(R) Xeon(R) Processor @ 2.30GHz)
```

## Limits

The static value is harmonic, at 0 K and fixed cell shape, and leaves out any conduction by ions or electrons.
